# The vibrations of NiH2BrN

The nominal charges in NiH2BrN are Ni +2, H +1, Br -1 and N -3. These are the harmonic vibrations of its low states, in a learned interatomic potential.

## S1, at 0.0 meV/atom

Harmonic phonons, in a supercell of 60 atoms: the mean frequency is 26.11 THz and the highest 104.51 THz.
At Γ, in THz: 0.00 0.00 0.00 1.59 1.70 2.21 2.32 3.02 3.05 3.49 3.66 3.84 4.21 4.42 4.47 4.61 4.98 4.99 5.22 5.45 5.75 5.79 6.33 6.34 7.43 8.15 8.50 8.65 13.60 13.84 15.29 16.23 16.49 16.75 16.82 17.19 17.56 18.44 18.67 19.92 26.15 26.70 27.46 27.74 29.09 29.15 30.25 30.31 46.80 46.82 47.02 47.29 101.75 101.80 102.16 102.16 103.95 103.97 104.47 104.48
At the few wave vectors tested for instability, no mode lies below 0.3i THz.
The zero-point energy is 162.0 meV/atom. The vibrational free energy is 132.5 meV/atom at 300 K and -52.3 at 900 K, with entropies of 2.25 and 4.60 k per atom.

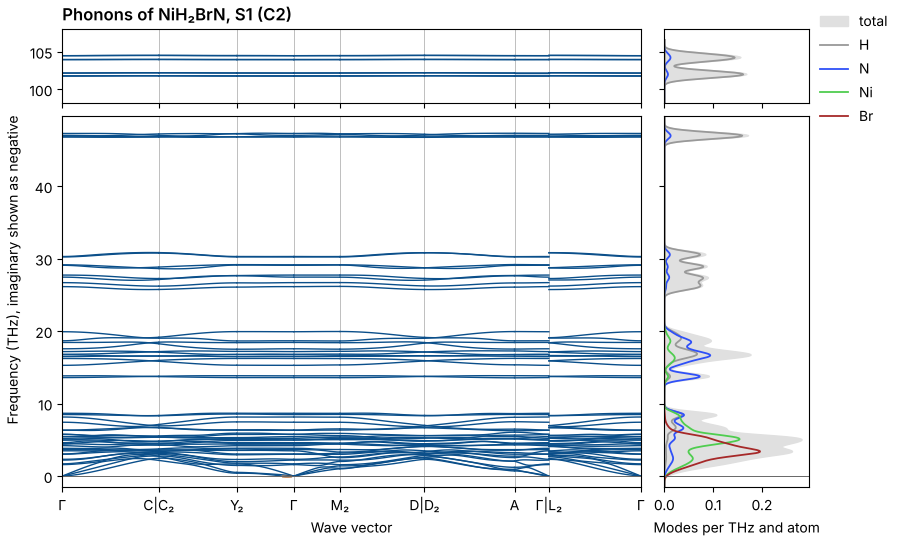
The phonon dispersion of S1, the lowest state, and its density of states by element, from finite displacements in a supercell of 960 atoms in the learned potential, with no splitting of longitudinal and transverse optical modes at Γ (the frequency axis is broken). No branch is imaginary by more than 0.1i THz. The top tenth of the frequency range, which ends near 104.5 THz, is 94% H by kinetic energy, and the lowest 15% of the modes are 60% Br and 29% Ni.

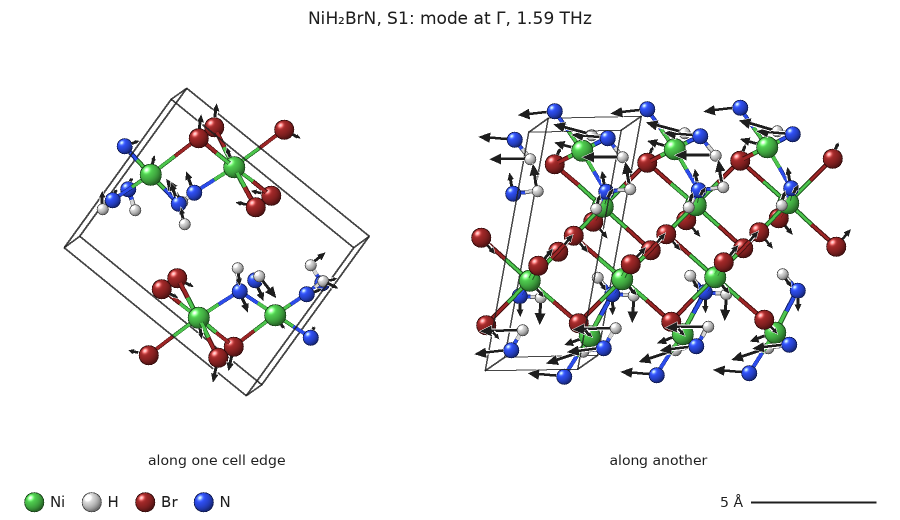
The lowest optical mode at Γ, in S1: 1.59 THz (53 cm⁻¹). By kinetic energy it is 42% Br, 35% Ni and 19% N. The arrows give the atoms' displacements, much enlarged and seen along two edges of the cell. Those under 15% of the largest are left out.

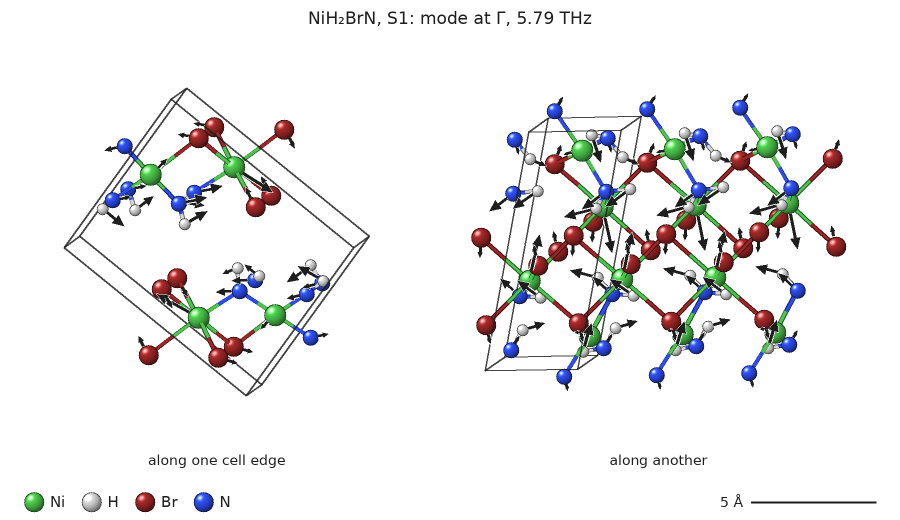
The mode at Γ in which Ni carries most of the motion, in S1: 5.79 THz (193 cm⁻¹). By kinetic energy it is 71% Ni and 18% Br. The arrows give the atoms' displacements, much enlarged and seen along two edges of the cell. Those under 15% of the largest are left out.

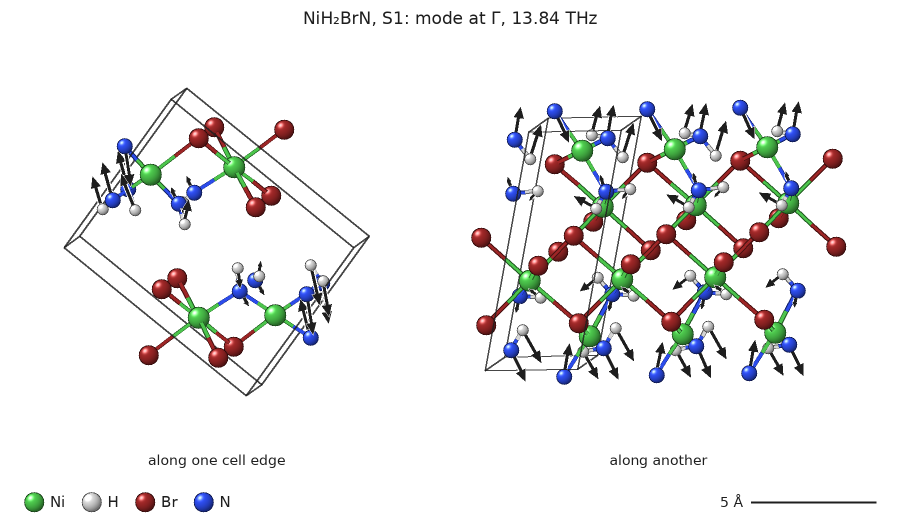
The mode at Γ in which N carries most of the motion, in S1: 13.84 THz (462 cm⁻¹). By kinetic energy it is 80% N and 14% H. The arrows give the atoms' displacements, much enlarged and seen along two edges of the cell. Those under 15% of the largest are left out.

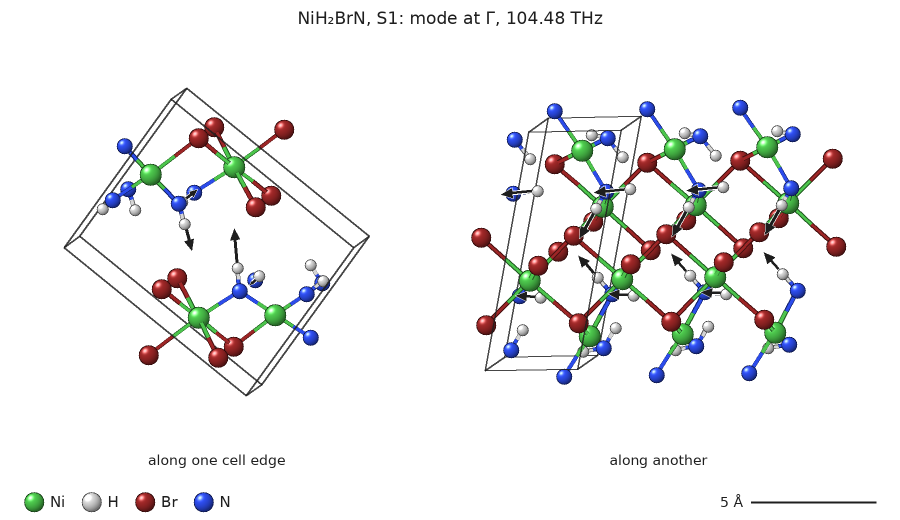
The highest mode at Γ, in S1: 104.48 THz (3485 cm⁻¹). By kinetic energy it is 92% H. The arrows give the atoms' displacements, much enlarged and seen along two edges of the cell. Those under 15% of the largest are left out.

## S2, at +0.5 meV/atom

Harmonic phonons, in a supercell of 80 atoms: the mean frequency is 26.10 THz and the highest 104.24 THz.
At Γ, in THz: 0.00 0.00 0.00 1.81 1.85 2.06 2.29 2.97 3.12 3.51 3.70 3.86 4.09 4.42 4.46 4.63 4.88 4.96 5.05 5.31 5.71 5.95 6.43 6.49 7.49 8.16 8.68 8.77 13.65 13.87 15.40 16.44 16.64 16.94 17.03 17.17 17.55 18.29 18.53 19.88 26.46 26.47 27.50 27.78 28.68 28.95 29.99 30.06 46.79 46.80 47.10 47.29 101.85 101.87 101.90 101.95 104.14 104.16 104.20 104.21
At the few wave vectors tested for instability, no mode lies below 0.3i THz.
The zero-point energy is 161.9 meV/atom. The vibrational free energy is 132.3 meV/atom at 300 K and -52.8 at 900 K, with entropies of 2.25 and 4.60 k per atom.

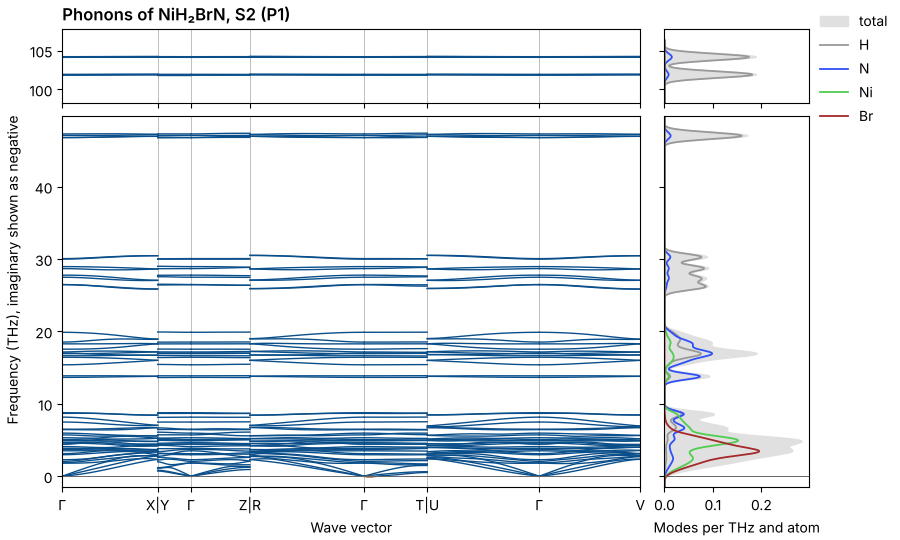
The phonon dispersion of S2, at +0.5 meV/atom, and its density of states by element, from finite displacements in a supercell of 640 atoms in the learned potential, with no splitting of longitudinal and transverse optical modes at Γ (the frequency axis is broken). No branch is imaginary by more than 0.1i THz. The top tenth of the frequency range, which ends near 104.3 THz, is 94% H by kinetic energy, and the lowest 15% of the modes are 60% Br and 30% Ni.

## S3, at +1.0 meV/atom

Harmonic phonons, in a supercell of 120 atoms: the mean frequency is 25.97 THz and the highest 105.37 THz.
At the few wave vectors tested for instability, no mode lies below 0.3i THz.
The zero-point energy is 161.1 meV/atom. The vibrational free energy is 130.8 meV/atom at 300 K and -56.8 at 900 K, with entropies of 2.29 and 4.66 k per atom.

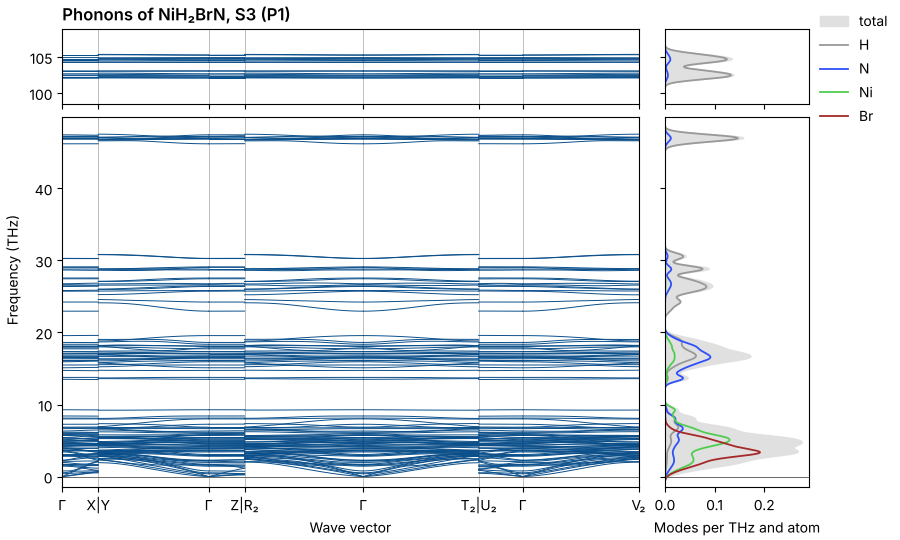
The phonon dispersion of S3, at +1.0 meV/atom, and its density of states by element, from finite displacements in a supercell of 960 atoms in the learned potential, with no splitting of longitudinal and transverse optical modes at Γ (the frequency axis is broken). No branch is imaginary. The top tenth of the frequency range, which ends near 105.4 THz, is 94% H by kinetic energy, and the lowest 15% of the modes are 58% Br and 30% Ni.
